# The orderings of BeCr2Pt2F12 on framework F1

The nominal charges in BeCr2Pt2F12 are Be +2, Cr +3, Pt +2 and F -1. This lists ways in which its elements can be arranged on one framework, each relaxed, atoms and cell together. These energies come from a learned interatomic potential, not from DFT, and are for static structures at zero pressure.

Framework F1 was taken from state S7. In its cell of 51 atoms, Be and Pt share sites, which gives 84 arrangements. With the shared sites taken as alike it has space group P1, and 1 symmetry operations map the cell on itself. Symmetry leaves 84 distinct ones, and all were relaxed. In 56 the atoms left the framework as they relaxed.

The mean cell, in Å and degrees: a 3.807, b 4.832, c 37.424, α 93.0, β 91.7, γ 112.0
Its other atoms, in fractional coordinates:
Cr 0.675 0.797 0.253
Cr 0.492 0.552 0.075
Cr 0.799 0.129 0.598
Cr 0.643 0.875 0.391
Cr 0.973 0.475 0.949
Cr 0.811 0.211 0.740
F 0.560 0.547 0.210
F 0.644 0.804 0.118
F 0.898 0.385 0.156
F 0.238 0.986 0.176
F 0.814 0.141 0.226
F 0.175 0.796 0.254
F 0.313 0.209 0.102
F 0.992 0.554 0.074
F 0.518 0.451 0.280
F 0.811 0.037 0.297
F 0.667 0.897 0.047
F 0.338 0.297 0.032
F 0.670 0.888 0.554
F 0.765 0.117 0.435
F 0.791 0.305 0.501
F 0.474 0.670 0.484
F 0.972 0.483 0.573
F 0.300 0.129 0.598
F 0.507 0.526 0.418
F 0.143 0.875 0.391
F 0.631 0.779 0.624
F 0.937 0.364 0.642
F 0.805 0.222 0.365
F 0.497 0.634 0.348
F 0.842 0.231 0.905
F 0.937 0.451 0.783
F 0.968 0.643 0.852
F 0.652 0.022 0.835
F 0.144 0.826 0.922
F 0.473 0.475 0.948
F 0.661 0.860 0.766
F 0.312 0.212 0.739
F 0.819 0.130 0.975
F 0.096 0.728 0.991
F 0.977 0.561 0.714
F 0.676 0.975 0.695
The shared sites:
1 0.647 0.261 0.192
2 0.052 0.095 0.140
3 0.957 0.006 0.012
4 0.635 0.405 0.459
5 0.229 0.586 0.529
6 0.690 0.336 0.322
7 0.805 0.746 0.808
8 0.404 0.930 0.879
9 0.805 0.670 0.669

Each line gives the elements on the shared sites in that order, the space group before relaxing if it isn't P1, the number of arrangements that symmetry makes the same as this one, the relaxed volume in Å³/atom, and the energy in meV per atom above the lowest state of BeCr2Pt2F12 that the search found. 

Be Pt Pt Pt Be Pt Pt Be Pt, ×1, 12.57, +65.7, left the framework
Pt Be Pt Be Be Pt Pt Pt Pt, ×1, 12.49, +10.2, left the framework
Pt Pt Be Pt Be Be Pt Pt Pt, ×1, 11.97, +16.1, left the framework
Pt Pt Pt Pt Be Pt Be Be Pt, ×1, 12.18, +45.0, left the framework
Be Pt Pt Pt Be Pt Be Pt Pt, ×1, 12.58, +66.3, left the framework
Be Be Pt Be Pt Pt Pt Pt Pt, ×1, 12.55, +33.6
Pt Pt Be Be Pt Pt Pt Pt Be, ×1, 12.10, +45.0
Pt Be Be Pt Pt Pt Pt Pt Be, ×1, 12.47, +38.0, left the framework
Pt Pt Be Pt Pt Be Be Pt Pt, ×1, 12.09, +45.4, left the framework
Pt Be Pt Be Pt Pt Pt Be Pt, ×1, 12.64, +71.7, left the framework
Pt Be Pt Pt Pt Be Pt Pt Be, ×1, 12.42, +9.5, left the framework
Pt Pt Pt Be Pt Be Pt Pt Be, ×1, 12.09, +21.7, left the framework
Pt Pt Be Pt Pt Be Pt Be Pt, ×1, 12.09, +45.4, left the framework
Pt Be Pt Be Pt Pt Be Pt Pt, ×1, 12.68, +70.4, left the framework
Be Pt Be Pt Pt Be Pt Pt Pt, ×1, 12.36, +2.7, left the framework
Be Pt Pt Pt Pt Pt Be Be Pt, ×1, 12.50, +10.1, left the framework
Pt Be Pt Be Pt Pt Pt Pt Be, ×1, 12.54, +46.6, left the framework
Pt Be Be Pt Pt Pt Pt Be Pt, ×1, 12.52, +39.5
Pt Pt Pt Be Pt Be Be Pt Pt, ×1, 12.24, +75.1
Pt Be Pt Pt Pt Be Be Pt Pt, ×1, 12.53, +40.1, left the framework
Pt Pt Be Be Pt Pt Pt Be Pt, ×1, 12.22, +76.5
Be Pt Pt Pt Pt Pt Pt Be Be, ×1, 12.42, +10.7, left the framework
Be Pt Be Be Pt Pt Pt Pt Pt, ×1, 12.56, +39.6
Be Be Be Pt Pt Pt Pt Pt Pt, ×1, 12.43, +2.1
Be Pt Pt Pt Pt Pt Be Pt Be, ×1, 12.57, +62.3, left the framework
Be Be Pt Pt Pt Be Pt Pt Pt, ×1, 12.42, +2.2
Be Pt Pt Be Pt Be Pt Pt Pt, ×1, 12.54, +39.3, left the framework
Pt Pt Be Pt Pt Be Pt Pt Be, ×1, 11.94, +14.3, left the framework
Pt Be Be Pt Pt Pt Be Pt Pt, ×1, 12.55, +39.4, left the framework
Pt Pt Pt Be Pt Be Pt Be Pt, ×1, 12.22, +76.5, left the framework
Pt Be Pt Pt Pt Be Pt Be Pt, ×1, 12.54, +40.0
Pt Pt Be Be Pt Pt Be Pt Pt, ×1, 12.29, +74.8
Pt Pt Pt Pt Pt Pt Be Be Be, ×1, 12.03, +13.1, left the framework
Pt Pt Be Be Be Pt Pt Pt Pt, ×1, 12.05, +14.0
Pt Pt Pt Pt Be Pt Pt Be Be, ×1, 12.26, +74.4, left the framework
Pt Be Be Pt Be Pt Pt Pt Pt, ×1, 12.52, +39.9
Be Pt Pt Pt Be Pt Pt Pt Be, ×1, 12.51, +64.0, left the framework
Pt Be Pt Pt Be Be Pt Pt Pt, ×1, 12.52, +40.3, left the framework
Pt Pt Pt Pt Be Pt Be Pt Be, ×1, 12.24, +75.0, left the framework
Pt Pt Pt Be Be Be Pt Pt Pt, ×1, 12.03, +14.1, left the framework
Be Pt Be Pt Pt Pt Be Pt Pt, ×1, 12.52, +33.9
Be Pt Pt Pt Pt Be Pt Be Pt, ×1, 12.50, +34.6, left the framework
Pt Be Pt Pt Pt Pt Be Pt Be, ×1, 12.61, +68.5, left the framework
Pt Pt Pt Be Pt Pt Be Pt Be, ×1, 12.30, +75.2, left the framework
Pt Be Pt Be Pt Be Pt Pt Pt, ×1, 12.53, +39.6, left the framework
Pt Pt Be Pt Pt Pt Be Be Pt, ×1, 12.05, +13.8
Pt Be Be Be Pt Pt Pt Pt Pt, ×1, 12.56, +39.4
Pt Pt Pt Pt Pt Be Be Be Pt, ×1, 12.03, +14.0, left the framework
Pt Be Pt Pt Pt Pt Pt Be Be, ×1, 12.52, +42.4, left the framework
Pt Pt Pt Be Pt Pt Pt Be Be, ×1, 12.21, +53.1, left the framework
Be Pt Be Pt Pt Pt Pt Be Pt, ×1, 12.46, +34.5
Be Pt Pt Be Pt Pt Pt Pt Be, ×1, 12.57, +62.6, left the framework
Be Be Pt Pt Pt Pt Pt Pt Be, ×1, 12.44, +2.8
Be Pt Pt Pt Pt Be Be Pt Pt, ×1, 12.56, +39.7, left the framework
Be Pt Pt Pt Be Be Pt Pt Pt, ×1, 12.53, +40.8, left the framework
Pt Pt Be Pt Be Pt Be Pt Pt, ×1, 12.23, +76.9
Pt Pt Pt Pt Be Be Pt Be Pt, ×1, 12.23, +75.9, left the framework
Pt Pt Pt Be Be Pt Pt Pt Be, ×1, 12.05, +13.5, left the framework
Pt Pt Be Pt Be Pt Pt Be Pt, ×1, 12.21, +75.9
Pt Pt Pt Pt Be Be Be Pt Pt, ×1, 12.23, +77.5
Pt Be Pt Pt Be Pt Pt Pt Be, ×1, 12.52, +43.8, left the framework
Be Pt Be Pt Be Pt Pt Pt Pt, ×1, 12.46, +34.8
Pt Be Pt Pt Be Pt Be Pt Pt, ×1, 12.63, +72.0, left the framework
Pt Pt Pt Pt Be Be Pt Pt Be, ×1, 12.10, +44.8, left the framework
Pt Pt Pt Be Be Pt Be Pt Pt, ×1, 12.19, +44.5, left the framework
Be Pt Pt Be Be Pt Pt Pt Pt, ×1, 12.49, +10.0, left the framework
Be Be Pt Pt Be Pt Pt Pt Pt, ×1, 12.52, +34.1
Pt Be Pt Pt Be Pt Pt Be Pt, ×1, 12.64, +70.8, left the framework
Pt Pt Be Pt Be Pt Pt Pt Be, ×1, 12.10, +45.0
Pt Pt Pt Be Be Pt Pt Be Pt, ×1, 12.16, +44.9, left the framework
Pt Pt Be Pt Pt Pt Be Pt Be, ×1, 12.11, +44.4, left the framework
Pt Pt Pt Be Pt Pt Be Be Pt, ×1, 12.19, +44.4, left the framework
Pt Be Be Pt Pt Be Pt Pt Pt, ×1, 12.41, +8.5, left the framework
Pt Pt Be Be Pt Be Pt Pt Pt, ×1, 12.09, +45.0, left the framework
Pt Be Pt Pt Pt Pt Be Be Pt, ×1, 12.51, +10.0, left the framework
Pt Pt Pt Pt Pt Be Pt Be Be, ×1, 12.10, +44.9
Be Pt Pt Pt Pt Be Pt Pt Be, ×1, 12.41, +8.3, left the framework
Be Be Pt Pt Pt Pt Be Pt Pt, ×1, 12.55, +33.7
Be Pt Pt Be Pt Pt Be Pt Pt, ×1, 12.65, +64.1, left the framework
Be Be Pt Pt Pt Pt Pt Be Pt, ×1, 12.53, +33.9
Be Pt Pt Be Pt Pt Pt Be Pt, ×1, 12.64, +71.7, left the framework
Be Pt Be Pt Pt Pt Pt Pt Be, ×1, 12.44, +32.3, left the framework
Pt Pt Be Pt Pt Pt Pt Be Be, ×1, 12.08, +44.8
Pt Pt Pt Pt Pt Be Be Pt Be, ×1, 12.09, +44.9

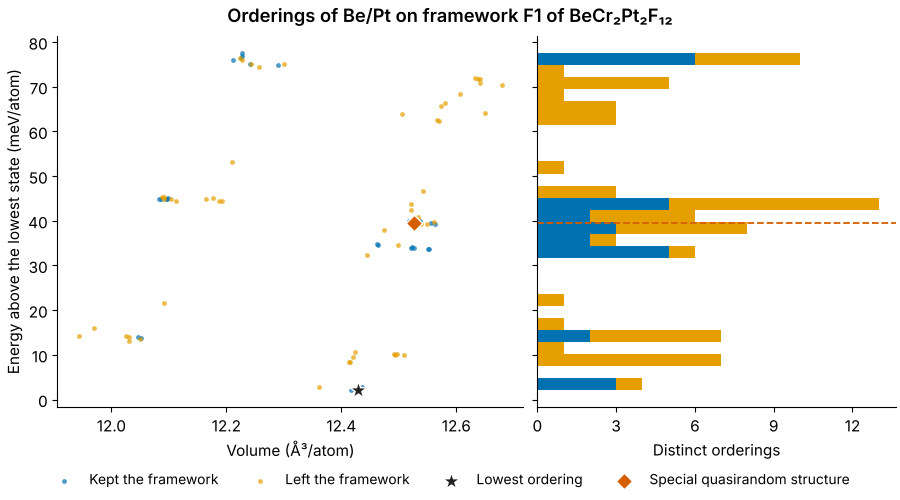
The 84 distinct orderings of Be/Pt in the 51-atom cell of framework F1 lie from +2.1 to +77.5 meV/atom once relaxed. The special quasirandom structure lies at +39.5. The mean over all arrangements is +41.7. In 56 the atoms left the framework.
